# The orderings of NaB4SbF16 on framework F1

The nominal charges in NaB4SbF16 are Na +1, B +3, Sb +3 and F -1. This lists ways in which its elements can be arranged on one framework, each relaxed, atoms and cell together. These energies come from a learned interatomic potential, not from DFT, and are for static structures at zero pressure.

Framework F1 was taken from state S3. In its cell of 44 atoms, Na and Sb share sites, which gives 6 arrangements. With the shared sites taken as alike it has space group Cc, and 2 symmetry operations map the cell on itself. Symmetry leaves 4 distinct ones, and all were relaxed. In 1 the atoms left the framework as they relaxed.

The mean cell, in Å and degrees: a 4.770, b 10.981, c 12.069, α 69.6, β 90.1, γ 78.0
Its other atoms, in fractional coordinates:
B 0.168 0.899 0.669
B 0.411 0.547 0.119
B 0.474 0.307 0.923
B 0.621 0.996 0.908
B 0.788 0.891 0.175
B 0.902 0.552 0.615
B 0.094 0.325 0.414
B 0.242 0.982 0.420
F 0.175 0.013 0.680
F 0.161 0.160 0.234
F 0.179 0.491 0.900
F 0.266 0.259 0.916
F 0.167 0.628 0.049
F 0.610 0.268 0.047
F 0.500 0.008 0.405
F 0.918 0.866 0.673
F 0.674 0.006 0.190
F 0.350 0.859 0.600
F 0.046 0.051 0.458
F 0.787 0.894 0.891
F 0.644 0.345 0.843
F 0.641 0.541 0.051
F 0.366 0.417 0.176
F 0.785 0.606 0.718
F 0.070 0.862 0.174
F 0.545 0.164 0.735
F 0.182 0.478 0.404
F 0.352 0.258 0.410
F 0.669 0.549 0.553
F 0.997 0.275 0.541
F 0.744 0.063 0.958
F 0.773 0.756 0.311
F 0.317 0.760 0.810
F 0.642 0.859 0.101
F 0.341 0.014 0.898
F 0.189 0.880 0.396
F 0.888 0.349 0.337
F 0.060 0.635 0.550
F 0.067 0.424 0.677
F 0.468 0.599 0.209
The shared sites:
1 0.870 0.664 0.874
2 0.326 0.666 0.367
3 0.588 0.197 0.242
4 0.066 0.204 0.734

Each line gives the elements on the shared sites in that order, the space group before relaxing if it isn't P1, the number of arrangements that symmetry makes the same as this one, the relaxed volume in Å³/atom, and the energy in meV per atom above the lowest state of NaB4SbF16 that the search found. 

Na Sb Sb Na, ×2, 13.20, +15.1
Na Na Sb Sb, Cc, ×1, 12.55, +1.9
Na Sb Na Sb, ×2, 13.60, +26.5, left the framework
Sb Sb Na Na, Cc, ×1, 13.27, +16.6

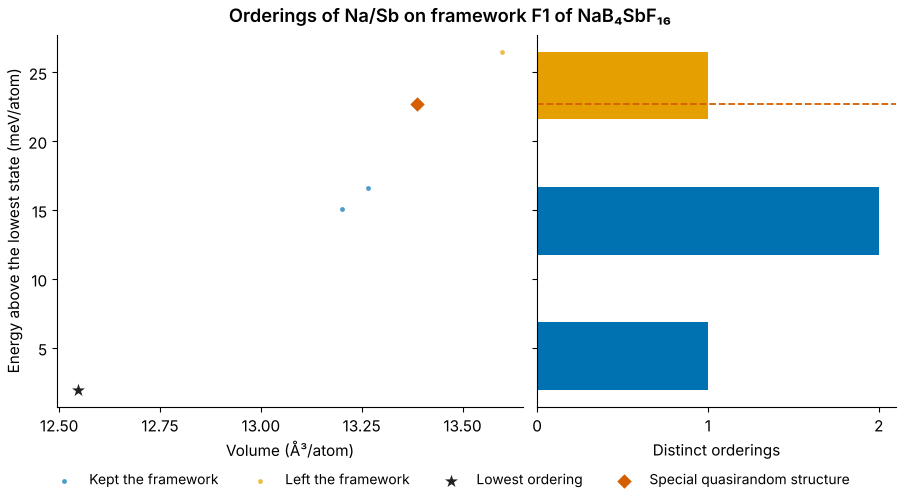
The 4 distinct orderings of Na/Sb in the 44-atom cell of framework F1 lie from +1.9 to +26.5 meV/atom once relaxed. The special quasirandom structure lies at +22.7. The mean over all arrangements is +17.0. In 1 the atoms left the framework.
